# Polymorphs under pressure: KSe5Br3N4O3, polymorph S44

DFT here is VASP in r²SCAN+rVV10.

The nominal charges in KSe5Br3N4O3 are K +1, Se +4, Br -1, N -3 and O -2.

## The polymorphs of KSe5Br3N4O3 under pressure

Pressure favours the denser polymorph, since its free energy rises at a rate equal to its volume. All are counted from S44, which has the lowest free energy at 300 K among those calculated in DFT, though it need not have the lowest static energy. To first order, one that lies ΔF above it and differs in volume by ΔV overtakes it at P = −ΔF/ΔV, where one GPa times one Å³ is 6.2415 meV. The static energy ΔE gives a second estimate, without vibrations or the orderings' entropy.

No new runs are needed for this. A static energy is that of the polymorph's lowest state, as it was relaxed for the ranking in r²SCAN+rVV10, with no spin–orbit coupling, and a volume is the mean over its states by their shares at 300 K. The free energies are those of the polymorphs' ranking, which adds the learned potential's harmonic vibrations and the orderings' entropy to DFT's energies. A relaxation settles a volume only roughly, so a ΔV within a chosen 0.5%, here 0.128 Å³/atom, is taken to leave the crossing unresolved.

| polymorph | volume (Å³/atom) | ΔV (Å³/atom) | ΔF at 300 K (meV/atom) | static ΔE (meV/atom) | crossing at 300 K (GPa) | static crossing (GPa) |
| --- | --- | --- | --- | --- | --- | --- |
| S44 | 25.641 | 0.000 | 0.00 | 0.00 | — | — |
| F1 | 25.466 | -0.175 | +0.71 | -0.92 | 0.65 | already lower |
| S68 | 25.702 | +0.061 | +0.71 | +1.09 | unresolved | unresolved |
| S4 | 25.240 | -0.401 | +1.52 | -0.98 | 0.61 | already lower |
| S20 | 25.546 | -0.095 | +2.95 | +0.04 | unresolved | unresolved |
| S2 | 25.533 | -0.108 | +3.03 | -2.76 | unresolved | unresolved |
| S1 | 24.754 | -0.887 | +3.40 | -2.41 | 0.61 | already lower |
| S3 | 25.727 | +0.086 | +3.75 | -0.91 | unresolved | unresolved |
| S5 | 25.058 | -0.583 | +3.75 | -1.96 | 1.03 | already lower |
| S46 | 25.941 | +0.300 | +4.36 | +4.27 | none | none |
| S6 | 24.714 | -0.927 | +4.42 | -1.48 | 0.76 | already lower |
| S7 | 25.051 | -0.590 | +4.83 | -0.55 | 1.31 | already lower |
| S1468 | 26.068 | +0.427 | +20.01 | +15.88 | none | none |

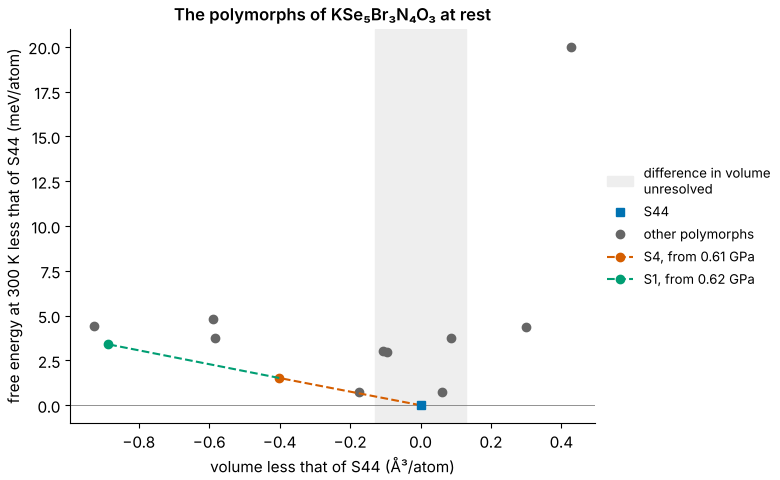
Each polymorph's free energy at 300 K against its static volume, both counted from those of S44. Pressure favours the points to the left. A dashed line leads to each polymorph that takes over, and its steepness is proportional to the pressure at which it does.

First order neglects that two polymorphs may compress differently, so it holds only at a pressure that is small beside the bulk modulus. That of S44, as Reuss's bound from its elastic tensor, is 6.6 GPa, and the order is followed to a fifth of it, 1.3 GPa. At 300 K, S4 takes over from S44 at 1.52/(0.401 × 6.2415) = 0.61 GPa. Moving their difference in volume by 0.128 either way makes that 0.46 to 0.89 GPa, and each meV per atom of error in their free energies moves it by 0.40 GPa. At 300 K, S1 takes over from S4 at 1.88/(0.486 × 6.2415) = 0.62 GPa. Moving their difference in volume by 0.128 either way makes that 0.49 to 0.84 GPa, and each meV per atom of error in their free energies moves it by 0.33 GPa. Allowing for a volume that is up to 0.128 Å³/atom smaller than calculated, F1 might overtake S44 below 0.61 GPa. Allowing for a volume that is up to 0.128 Å³/atom smaller than calculated, S6 might overtake S1 below 1.3 GPa.

warning: A takeover at over about a twelfth of the bulk modulus can be far off in first order, or not happen at all. The less dense polymorph is often the softer, so the difference in volume shrinks under pressure, which no range here covers.

### How far to trust it

The thermal terms are the learned potential's and harmonic, which is poor for a polymorph with soft modes, and nothing here measures their error. The volumes are static ones at rest, so thermal expansion is left out. Only polymorphs that were calculated in DFT are compared, so a denser one that is high at rest would be missed, and so would decomposition into other compounds.
